# Adsorption of small molecules: SiMo3H22, polymorph S41

The nominal charges in SiMo3H22 are Si +4, Mo +6 and H -1.

## Set-up

The slabs are cut from polymorph S41, as DFT relaxed it. Its indices are those of the surface energies.

The adsorption energy is E = E_both − E_slab − E_molecule, which is negative where the molecule binds. It bears on how the crystal takes to air, and on its use as a sensor or a catalyst.

The face is (001), on its best cut. It is the upper side of the (001) slab, whose other side differs and isn't searched. It is in a slab of 208 atoms whose surface cell is 8.12 by 8.12 Å at 90.0°, with one molecule in it. The sites are searched in PET-MAD, an open machine-learned potential trained on r²SCAN, with the D3 dispersion correction added. D3 alone treats Mo as Ag. In each try the molecule is turned at random, lowered at a random place until it touches, and relaxed together with 24 of the slab's atoms. Those over 4 Å under the top are held. Water is also started split, as OH and H. A molecule counts as split if its own bonds have changed. After each try the molecule is taken away and the face relaxed again. If that lies over 0.05 eV under the clean face, the molecule has also set off a change of the face, and E_slab is the changed face's energy. A try doesn't count if it gains over 6 eV, if it only swaps an H with the slab, or if the molecule or a piece of it ends over 4.5 Å from the slab.

## The search

PET-MAD returned −963.3342 eV for the clean slab, and the following for the molecules alone.

| Molecule | Energy (eV) | Bonds (Å) |
| --- | --- | --- |
| H₂O | −15.3019 | O–H 0.96, O–H 0.96 |
| CO₂ | −24.7570 | C–O 1.16, C–O 1.16 |
| CO | −16.0395 | O–C 1.13 |
| NH₃ | −20.7768 | N–H 1.01, N–H 1.01, N–H 1.01 |

### H₂O

The contacts are the shortest distance from each of the molecule's elements to the slab, and name the molecule's atom first. The height is its mean above the face's outermost atom.

| Started | Ended | Energy (eV) | E_slab (eV) | Adsorption energy (eV) | Its bonds (Å) | Closest contacts (Å) | Height (Å) | Face's largest move (Å) | Counts |
| --- | --- | --- | --- | --- | --- | --- | --- | --- | --- |
| split | split | −978.7260 | −963.3342 | −0.090 | O–H 0.96 | H–H 0.74, O–H 0.96 | −0.64 | 2.47 | no: it only swapped an H with the slab |
| split | split | −978.7124 | −963.3342 | −0.076 | O–H 0.96 | H–H 0.74, O–H 0.96 | −0.49 | 2.44 | no: it only swapped an H with the slab |
| whole | whole | −978.7082 | −963.3342 | −0.072 | O–H 0.96, O–H 0.96 | H–H 2.39, O–H 3.03 | 1.46 | 0.52 | yes |
| whole | whole | −978.7058 | −963.3342 | −0.070 | O–H 0.96, O–H 0.96 | H–H 2.35, O–H 3.05 | 1.54 | 0.66 | yes |
| whole | whole | −978.6992 | −963.3342 | −0.063 | O–H 0.96, O–H 0.96 | H–H 2.36, O–H 2.93 | 0.70 | 0.69 | yes |
| whole | whole | −978.6919 | −963.3342 | −0.056 | O–H 0.96, O–H 0.96 | H–H 2.61, O–H 3.08 | 1.57 | 0.54 | yes |
| split | split | −978.6888 | −963.3342 | −0.053 | O–H 0.96 | H–H 0.74, O–H 0.96 | −2.49 | 1.65 | no: it only swapped an H with the slab |
| whole | whole | −978.6832 | −963.3342 | −0.047 | O–H 0.96, O–H 0.96 | H–H 2.35, O–H 3.14 | 1.58 | 0.70 | yes |
| whole | whole | −978.6817 | −963.3342 | −0.046 | O–H 0.96, O–H 0.96 | H–H 2.51, O–H 3.10 | 1.81 | 0.62 | yes |
| split | split | −978.6784 | −963.3342 | −0.042 | O–H 0.96 | H–H 0.74, O–H 0.96 | −0.67 | 2.45 | no: it only swapped an H with the slab |
| whole | whole | −978.6687 | −963.3342 | −0.033 | O–H 0.96, O–H 0.96 | H–H 2.38, O–H 2.86 | 1.30 | 0.54 | yes |
| split | split | −978.6558 | −963.3342 | −0.020 | O–H 0.96 | H–H 0.74, O–H 0.96 | −3.65 | 1.46 | no: it only swapped an H with the slab |
| split | split | −978.6532 | −963.3342 | −0.017 | O–H 0.96 | H–H 0.74, O–H 0.96 | −1.84 | 1.77 | no: it only swapped an H with the slab |
| split | split | −972.6059 | −963.3342 | 6.030 | O–H 0.97 | H–H 0.97, O–H 1.02 | −0.03 | 0.67 | no: it only swapped an H with the slab |

### CO₂

| Started | Ended | Energy (eV) | E_slab (eV) | Adsorption energy (eV) | Its bonds (Å) | Closest contacts (Å) | Height (Å) | Face's largest move (Å) | Counts |
| --- | --- | --- | --- | --- | --- | --- | --- | --- | --- |
| whole | whole | −988.3184 | −963.3342 | −0.227 | C–O 1.16, C–O 1.16 | O–H 2.94, C–H 2.95 | 1.63 | 0.62 | yes |
| whole | whole | −988.3156 | −963.3342 | −0.224 | C–O 1.16, C–O 1.16 | O–H 2.95, C–H 2.97 | 2.07 | 0.60 | yes |
| whole | whole | −988.3058 | −963.3342 | −0.215 | C–O 1.16, C–O 1.16 | O–H 2.88, C–H 2.97 | 1.88 | 0.69 | yes |
| whole | whole | −988.3040 | −963.3342 | −0.213 | C–O 1.16, C–O 1.16 | C–H 2.98, O–H 3.08 | 2.09 | 0.63 | yes |
| whole | whole | −988.2984 | −963.3342 | −0.207 | C–O 1.16, C–O 1.16 | O–H 3.03, C–H 3.08 | 1.91 | 0.75 | yes |
| whole | whole | −988.2878 | −963.3342 | −0.197 | C–O 1.16, C–O 1.16 | C–H 2.92, O–H 2.99 | 1.61 | 0.77 | yes |
| whole | whole | −988.2848 | −963.3342 | −0.194 | C–O 1.16, C–O 1.16 | C–H 2.87, O–H 3.04 | 2.01 | 0.67 | yes |

### CO

| Started | Ended | Energy (eV) | E_slab (eV) | Adsorption energy (eV) | Its bonds (Å) | Closest contacts (Å) | Height (Å) | Face's largest move (Å) | Counts |
| --- | --- | --- | --- | --- | --- | --- | --- | --- | --- |
| whole | whole | −979.4579 | −963.3342 | −0.084 | O–C 1.13 | C–H 3.40, O–H 3.40 | 2.18 | 0.59 | yes |
| whole | whole | −979.4513 | −963.3342 | −0.078 | O–C 1.13 | C–H 3.30, O–H 3.42 | 1.96 | 0.56 | yes |
| whole | whole | −979.4509 | −963.3342 | −0.077 | O–C 1.13 | O–H 3.24, C–H 3.47 | 2.05 | 0.69 | yes |
| whole | whole | −979.4466 | −963.3342 | −0.073 | O–C 1.13 | C–H 3.32, O–H 3.38 | 2.36 | 0.62 | yes |
| whole | whole | −979.4387 | −963.3342 | −0.065 | O–C 1.13 | O–H 3.31, C–H 3.32 | 2.13 | 0.56 | yes |
| whole | whole | −979.4319 | −963.3342 | −0.058 | O–C 1.13 | C–H 3.17, O–H 3.35 | 2.13 | 0.66 | yes |
| whole | whole | −979.4087 | −963.3342 | −0.035 | O–C 1.13 | C–H 3.40, O–H 3.43 | 1.90 | 0.73 | yes |

### NH₃

| Started | Ended | Energy (eV) | E_slab (eV) | Adsorption energy (eV) | Its bonds (Å) | Closest contacts (Å) | Height (Å) | Face's largest move (Å) | Counts |
| --- | --- | --- | --- | --- | --- | --- | --- | --- | --- |
| whole | whole | −984.1443 | −963.3342 | −0.033 | N–H 1.01, N–H 1.01, N–H 1.02 | H–H 2.50, N–H 2.61 | 1.29 | 0.67 | yes |
| whole | whole | −984.1125 | −963.3342 | −0.002 | N–H 1.01, N–H 1.01, N–H 1.01 | H–H 2.51, N–H 2.66 | 1.51 | 0.86 | yes |
| whole | whole | −984.1121 | −963.3342 | −0.001 | N–H 1.01, N–H 1.01, N–H 1.02 | H–H 2.41, N–H 2.77 | 1.63 | 0.81 | yes |
| whole | whole | −984.0814 | −963.3342 | 0.030 | N–H 1.02, N–H 1.02, N–H 1.02 | H–H 2.56, N–H 2.80 | 1.74 | 0.92 | yes |
| whole | whole | −984.0726 | −963.3342 | 0.038 | N–H 1.01, N–H 1.02, N–H 1.02 | H–H 2.40, N–H 3.05 | 1.82 | 0.71 | yes |
| whole | whole | −984.0704 | −963.3342 | 0.041 | N–H 1.01, N–H 1.01, N–H 1.01 | H–H 2.66, N–H 3.02 | 2.04 | 0.93 | yes |
| whole | whole | −984.0631 | −963.3342 | 0.048 | N–H 1.01, N–H 1.01, N–H 1.01 | H–H 2.36, N–H 3.34 | 1.75 | 0.91 | yes |

For the most strongly bound try, CO₂, E = −988.3184 − (−963.3342) − (−24.7570) = −0.227 eV. The whole search took 19 minutes on a machine with 60 CPU cores.

## Result

| Molecule | PET-MAD (eV) | Closest contacts (Å) |
| --- | --- | --- |
| CO₂ | −0.23 | O–H 2.94, C–H 2.95 |
| CO | −0.08 | C–H 3.40, O–H 3.40 |
| H₂O | −0.07 | H–H 2.39, O–H 3.03 |
| NH₃ | −0.03 | H–H 2.50, N–H 2.61 |

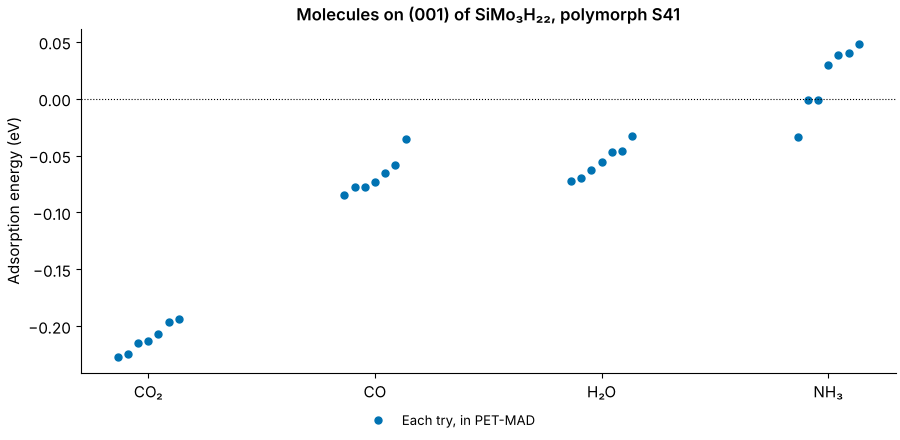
The adsorption energy at the end of each try that counts. Below zero the molecule is bound.

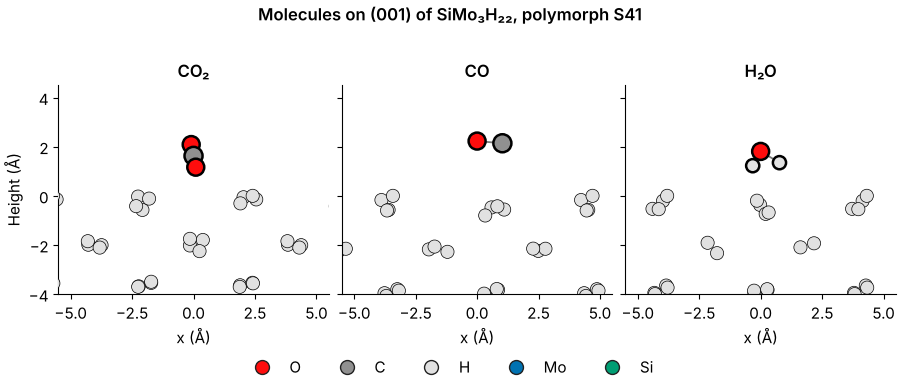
The geometries of the most strongly bound molecules in PET-MAD, seen along y, with a slice of the slab 7.2 Å deep. The molecule's atoms have heavy outlines and are drawn in front, and heights are from the face's outermost atom, which can lie outside the slice.

## Limits

These are static energies at 0 K for one molecule in each cell, with no zero-point energy or entropy. No barrier to splitting was calculated, and a search from random starts can miss the lowest site. Molecules with a spin, such as O₂, were left out, as PET-MAD has none. CO₂ was only started straight, and its lowest try stayed nearly so. Bent and bonded to the face, it might bind far more strongly. No try has a value in DFT, so these have no error bar.

## Warnings and later runs

These are from the report's output for this calculation, and apply here too.

PET-MAD usually overbinds CO₂. On other faces, DFT bound it more weakly in 95% of 257 checks, by a median of 0.15 eV, or 28%.
